# Infrared spectrum and reflectivity: Sr5Ge2Cl2, polymorph S1

The nominal charges in Sr5Ge2Cl2 are Sr +2, Ge -4 and Cl -1.

The state of this polymorph that was run is S3.

## The lines

A vibration absorbs infrared light if it moves charge. Its dipole p is the sum over the atoms of the Born charge times the mass-weighted eigenvector over the root of the mass. The modes are from r²SCAN+rVV10 and the Born charges from r²SCAN, both in our DFT code. A line's strength, averaged over directions, is 974.88 |p|² in km/mol of cells, with p in e/√amu. For the strongest, at 155 cm⁻¹ (B1u), that is 974.88 × 1.15104 = 1122.1 km/mol, or 280.5 for each of the cell's 4 formula units.

| cm⁻¹ | µm | Symmetry | Strength (km/mol per formula unit) | Share of all (%) | Share along x, y, z (%) | Kinetic energy and motion |
| --- | --- | --- | --- | --- | --- | --- |
| 33.2 | 300.8 | B3u (∥ a) | 0.876 | 0.0 | 0 100 0 | Sr 60%, Ge 31% |
| 44.3 | 225.5 | B2u (∥ b) | 11.7 | 0.5 | 100 0 0 | Sr 73%, Ge 25% |
| 59.5 | 168.0 | B3u (∥ a) | 16.2 | 0.7 | 0 100 0 | Sr 84% |
| 60.8 | 164.5 | B1u (∥ c) | 1.03 | 0.0 | 0 0 100 | Sr 90% |
| 65.4 | 153.0 | B2u (∥ b) | 157 | 7.0 | 100 0 0 | Sr 77%, Ge 21% |
| 80.5 | 124.2 | B3u (∥ a) | 0.574 | 0.0 | 0 100 0 | Sr 87% |
| 80.8 | 123.7 | B2u (∥ b) | 10.00 | 0.4 | 100 0 0 | Sr 96%; stretches Sr–Ge |
| 83.6 | 119.7 | B1u (∥ c) | 2.40 | 0.1 | 0 0 100 | Sr 92% |
| 83.6 | 119.7 | B3u (∥ a) | 12.7 | 0.6 | 0 100 0 | Sr 72%, Ge 23% |
| 84.2 | 118.8 | B2u (∥ b) | 0.111 | 0.0 | 100 0 0 | Sr 87% |
| 85.9 | 116.5 | B3u (∥ a) | 6.26 | 0.3 | 0 100 0 | Sr 62%, Cl 26%; stretches Sr–Cl |
| 92.4 | 108.2 | B3u (∥ a) | 0.0099 | 0.0 | 0 100 0 | Sr 60%, Cl 29% |
| 94.9 | 105.4 | B1u (∥ c) | 2.39 | 0.1 | 0 0 100 | Ge 77%, Sr 18%; stretches Sr–Ge |
| 96.5 | 103.7 | B3u (∥ a) | 11.6 | 0.5 | 0 100 0 | Sr 49%, Cl 28%, Ge 23% |
| 99.8 | 100.2 | B2u (∥ b) | 27.4 | 1.2 | 100 0 0 | Cl 69%, Sr 17%; stretches Sr–Cl |
| 103.4 | 96.7 | B1u (∥ c) | 0.0210 | 0.0 | 0 0 100 | Cl 55%, Sr 38%; stretches Sr–Cl |
| 107.3 | 93.2 | B2u (∥ b) | 148 | 6.6 | 100 0 0 | Sr 74%, Ge 22% |
| 109.3 | 91.5 | B1u (∥ c) | 5.57 | 0.2 | 0 0 100 | Sr 72%, Cl 17% |
| 112.1 | 89.2 | B3u (∥ a) | 89.6 | 4.0 | 0 100 0 | Sr 61%, Ge 32%; stretches Sr–Ge |
| 112.5 | 88.9 | B2u (∥ b) | 271 | 12.0 | 100 0 0 | Sr 62%, Ge 26%; stretches Sr–Ge and Sr–Cl |
| 121.7 | 82.1 | B1u (∥ c) | 12.7 | 0.6 | 0 0 100 | Sr 81%, Ge 15%; stretches Sr–Ge |
| 122.6 | 81.6 | B3u (∥ a) | 174 | 7.7 | 0 100 0 | Sr 70%, Ge 24%; stretches Sr–Ge |
| 127.3 | 78.6 | B2u (∥ b) | 17.5 | 0.8 | 100 0 0 | Ge 57%, Sr 39%; stretches Sr–Ge |
| 129.7 | 77.1 | B1u (∥ c) | 77.8 | 3.5 | 0 0 100 | Sr 62%, Cl 27%; stretches Sr–Cl |
| 131.7 | 75.9 | B2u (∥ b) | 41.0 | 1.8 | 100 0 0 | Sr 51%, Ge 36%; stretches Sr–Ge |
| 135.8 | 73.6 | B1u (∥ c) | 4.30 | 0.2 | 0 0 100 | Sr 91% |
| 140.7 | 71.1 | B3u (∥ a) | 190 | 8.4 | 0 100 0 | Cl 76%, Sr 19%; stretches Sr–Cl |
| 145.8 | 68.6 | B2u (∥ b) | 3.32 | 0.1 | 100 0 0 | Sr 43%, Cl 36%, Ge 21%; stretches Sr–Ge |
| 148.9 | 67.2 | B3u (∥ a) | 225 | 10.0 | 0 100 0 | Ge 44%, Sr 41%; stretches Sr–Ge |
| 151.2 | 66.1 | B1u (∥ c) | 117 | 5.2 | 0 0 100 | Ge 63%, Sr 32%; stretches Sr–Ge |
| 154.3 | 64.8 | B3u (∥ a) | 89.1 | 4.0 | 0 100 0 | Sr 74%, Ge 20%; stretches Sr–Ge |
| 155.2 | 64.4 | B1u (∥ c) | 281 | 12.4 | 0 0 100 | Ge 39%, Cl 36%, Sr 25%; stretches Sr–Ge and Sr–Cl |
| 155.6 | 64.3 | B3u (∥ a) | 0.971 | 0.0 | 0 100 0 | Sr 60%, Ge 33%; stretches Sr–Ge |
| 157.2 | 63.6 | B2u (∥ b) | 5.22 | 0.2 | 100 0 0 | Sr 62%, Ge 30%; stretches Sr–Ge |
| 163.8 | 61.0 | B2u (∥ b) | 0.300 | 0.0 | 100 0 0 | Sr 48%, Cl 42%; stretches Sr–Cl |
| 164.8 | 60.7 | B1u (∥ c) | 2.54 | 0.1 | 0 0 100 | Cl 55%, Ge 34%; stretches Sr–Cl and Sr–Ge |
| 169.4 | 59.0 | B3u (∥ a) | 47.8 | 2.1 | 0 100 0 | Cl 64%, Sr 35%; stretches Sr–Cl |
| 173.5 | 57.6 | B1u (∥ c) | 189 | 8.4 | 0 0 100 | Cl 78%, Sr 21%; stretches Sr–Cl |
| 185.8 | 53.8 | B2u (∥ b) | 0.685 | 0.0 | 100 0 0 | Cl 92%; stretches Sr–Cl |

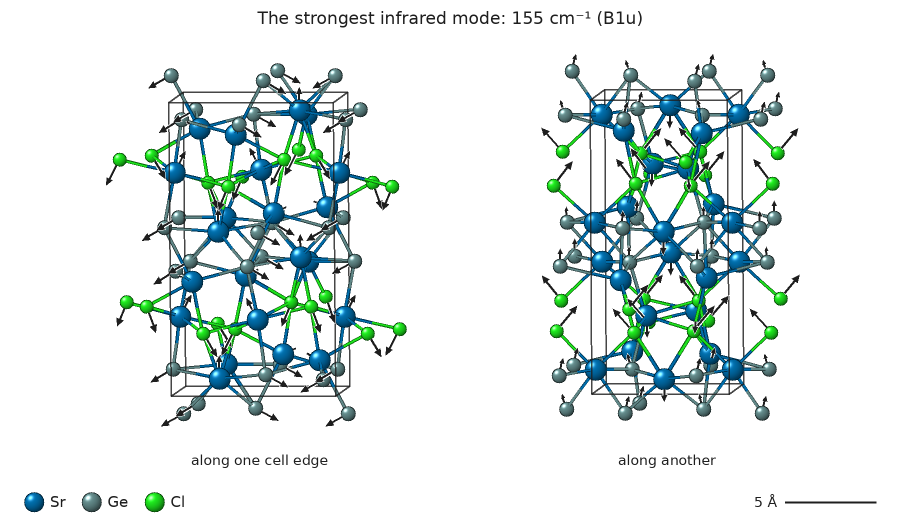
The strongest infrared mode of polymorph S1 of Sr5Ge2Cl2, at 155 cm⁻¹ (B1u). Its kinetic energy and motion: Ge 39%, Cl 36%, Sr 25%; stretches Sr–Ge and Sr–Cl. The arrows give the atoms' displacements, much enlarged and seen along two edges of the cell. Those under 15% of the largest are left out.

## The spectrum

A line's oscillator tensor is S(αβ) = 4π(e²/4πε₀) p(α) p(β)/V, with e²/4πε₀ = 14.400 eV Å and V = 1114.16 Å³, times 521.47² to put it in cm⁻². With ε∞, from the permittivity's run, in the last row:

| cm⁻¹ | S xx | yy | zz | yz | xz | xy |
| --- | --- | --- | --- | --- | --- | --- |
| 33.2 | 0 | 159 | 0 | 0 | 0 | 0 |
| 44.3 | 2116 | 0 | 0 | 0 | 2 | 0 |
| 59.5 | 0 | 2937 | 0 | 0 | 0 | 0 |
| 60.8 | 0 | 0 | 187 | 0 | 0 | 0 |
| 65.4 | 28473 | 0 | 0 | 0 | 25 | 0 |
| 80.5 | 0 | 104 | 0 | 0 | 0 | 0 |
| 80.8 | 1812 | 0 | 0 | 0 | 2 | 0 |
| 83.6 | 0 | 0 | 435 | 0 | 0 | 0 |
| 83.6 | 0 | 2305 | 0 | 0 | 0 | 0 |
| 84.2 | 20 | 0 | 0 | 0 | 0 | 0 |
| 85.9 | 0 | 1134 | 0 | 0 | 0 | 0 |
| 92.4 | 0 | 2 | 0 | 0 | 0 | 0 |
| 94.9 | 0 | 0 | 433 | 0 | 0 | 0 |
| 96.5 | 0 | 2107 | 0 | 0 | 0 | 0 |
| 99.8 | 4971 | 0 | 0 | 0 | 4 | 0 |
| 103.4 | 0 | 0 | 4 | 0 | 0 | 0 |
| 107.3 | 26830 | 0 | 0 | 0 | 24 | 0 |
| 109.3 | 0 | 0 | 1009 | 0 | -1 | 0 |
| 112.1 | 0 | 16240 | 0 | 0 | 0 | 0 |
| 112.5 | 49134 | 0 | 0 | 0 | 43 | 0 |
| 121.7 | 0 | 0 | 2303 | 0 | -2 | 0 |
| 122.6 | 0 | 31446 | 0 | 0 | 0 | 0 |
| 127.3 | 3164 | 0 | 0 | 0 | 3 | 0 |
| 129.7 | 0 | 0 | 14106 | 0 | -12 | 0 |
| 131.7 | 7423 | 0 | 0 | 0 | 7 | 0 |
| 135.8 | 0 | 0 | 779 | 0 | -1 | 0 |
| 140.7 | 0 | 34397 | 0 | 0 | 0 | 0 |
| 145.8 | 602 | 0 | 0 | 0 | 1 | 0 |
| 148.9 | 0 | 40851 | 0 | 0 | 0 | 0 |
| 151.2 | 0 | 0 | 21249 | 0 | -19 | 0 |
| 154.3 | 0 | 16144 | 0 | 0 | 0 | 0 |
| 155.2 | 0 | 0 | 50835 | 0 | -45 | 0 |
| 155.6 | 0 | 176 | 0 | 0 | 0 | 0 |
| 157.2 | 945 | 0 | 0 | 0 | 1 | 0 |
| 163.8 | 54 | 0 | 0 | 0 | 0 | 0 |
| 164.8 | 0 | 0 | 461 | 0 | 0 | 0 |
| 169.4 | 0 | 8665 | 0 | 0 | 0 | 0 |
| 173.5 | 0 | 0 | 34230 | 0 | -30 | 0 |
| 185.8 | 124 | 0 | 0 | 0 | 0 | 0 |
| ε∞ | 12.217 | 9.955 | 8.275 | 0.000 | 0.003 | 0.000 |

Each line is a damped oscillator, which adds S/(ω₀² − ω² − iγω) to ε∞. A harmonic calculation gives no γ, so for drawing and tabulating the curves it is set to 3 cm⁻¹ plus 2% of ω₀, which is a setting and not a result. The peaks' heights rest on that, and their areas don't. With the complex index N = √ε, the reflectivity at normal incidence is |(N − 1)/(N + 1)|² and the absorption coefficient is 4πω Im N, with ω in cm⁻¹. Where a line is strong enough for its longitudinal frequency to lie well above it compared with the damping, the real part of the permittivity along its polarisation is negative over much of the range between the two, so light of that polarisation is strongly reflected there (a reststrahlen band), with a peak reflectivity that depends on the assumed damping. The permittivity has off-diagonal entries, which mix the polarisations, so these curves from its diagonal are approximate.

| cm⁻¹ | ε xx (real, imaginary) | ε yy (real, imaginary) | ε zz (real, imaginary) | Reflectivity along x, y, z (%) | Mean absorption (cm⁻¹) |
| --- | --- | --- | --- | --- | --- |
| 4 | 27.69, 0.05 | 19.62, 0.02 | 13.76, 0.01 | 46.3 39.9 33.1 | 0.126 |
| 8 | 27.83, 0.10 | 19.67, 0.04 | 13.77, 0.01 | 46.4 39.9 33.1 | 0.514 |
| 12 | 28.06, 0.16 | 19.74, 0.06 | 13.79, 0.02 | 46.6 40.0 33.1 | 1.19 |
| 16 | 28.40, 0.22 | 19.86, 0.08 | 13.82, 0.03 | 46.8 40.1 33.2 | 2.23 |
| 20 | 28.87, 0.30 | 20.02, 0.11 | 13.86, 0.03 | 47.1 40.3 33.2 | 3.76 |
| 24 | 29.51, 0.41 | 20.25, 0.16 | 13.91, 0.04 | 47.5 40.5 33.3 | 6.08 |
| 28 | 30.37, 0.55 | 20.60, 0.28 | 13.97, 0.05 | 48.0 40.8 33.4 | 10.3 |
| 32 | 31.59, 0.79 | 21.04, 1.09 | 14.04, 0.06 | 48.7 41.3 33.5 | 26.3 |
| 36 | 33.41, 1.28 | 20.16, 0.61 | 14.13, 0.07 | 49.7 40.4 33.6 | 28.2 |
| 40 | 36.61, 2.94 | 20.83, 0.37 | 14.23, 0.08 | 51.4 41.0 33.7 | 49.3 |
| 44 | 35.62, 13.20 | 21.49, 0.42 | 14.35, 0.09 | 52.5 41.6 33.9 | 211 |
| 48 | 31.27, 4.40 | 22.34, 0.60 | 14.49, 0.11 | 48.8 42.4 34.1 | 94.8 |
| 52 | 37.32, 3.57 | 23.68, 1.11 | 14.67, 0.14 | 51.8 43.5 34.3 | 92.6 |
| 56 | 44.94, 5.79 | 26.23, 3.42 | 14.93, 0.24 | 55.0 45.6 34.7 | 186 |
| 60 | 58.99, 14.86 | 18.79, 11.47 | 15.07, 0.78 | 60.0 43.6 34.9 | 586 |
| 64 | 69.78, 74.35 | 17.60, 2.52 | 14.71, 0.38 | 69.5 38.1 34.4 | 1169 |
| 68 | -23.54, 40.39 | 20.11, 1.23 | 15.08, 0.25 | 75.0 40.4 34.9 | 1737 |
| 72 | -2.30, 10.55 | 21.90, 1.09 | 15.44, 0.26 | 48.2 42.0 35.3 | 817 |
| 76 | 9.58, 5.77 | 23.78, 1.45 | 15.85, 0.33 | 30.8 43.6 35.8 | 345 |
| 80 | 15.78, 7.66 | 26.24, 3.24 | 16.40, 0.61 | 38.9 45.6 36.5 | 446 |
| 84 | 17.04, 4.59 | 23.85, 8.45 | 16.07, 1.40 | 38.3 45.3 36.2 | 555 |
| 88 | 22.72, 3.63 | 21.47, 4.09 | 16.34, 0.67 | 43.0 42.1 36.4 | 333 |
| 92 | 28.78, 4.52 | 25.07, 3.02 | 17.17, 0.87 | 47.4 44.7 37.4 | 318 |
| 96 | 36.85, 8.13 | 26.71, 6.25 | 17.03, 1.29 | 52.1 46.4 37.3 | 572 |
| 100 | 41.18, 19.37 | 27.04, 4.02 | 17.84, 0.84 | 55.9 46.2 38.1 | 820 |
| 104 | 53.55, 28.73 | 32.32, 4.75 | 19.01, 1.08 | 60.7 49.4 39.3 | 1063 |
| 108 | 33.28, 68.33 | 39.94, 10.73 | 20.09, 2.34 | 67.8 53.7 40.5 | 2589 |
| 112 | 3.36, 93.28 | 31.99, 31.61 | 19.90, 2.08 | 74.3 57.5 40.3 | 4452 |
| 116 | -41.05, 34.15 | 25.64, 16.63 | 22.19, 2.27 | 83.3 49.7 42.4 | 4218 |
| 120 | -21.72, 12.29 | 38.69, 29.63 | 24.85, 4.85 | 82.1 58.0 44.9 | 3798 |
| 124 | -9.62, 8.51 | 0.33, 39.80 | 25.29, 6.84 | 69.0 64.0 45.7 | 4399 |
| 128 | -5.27, 11.12 | 6.10, 13.41 | 28.16, 16.14 | 56.0 41.8 50.5 | 3489 |
| 132 | -8.05, 13.22 | 18.66, 10.12 | 12.41, 13.84 | 62.1 42.7 42.7 | 3495 |
| 136 | -8.09, 5.02 | 31.64, 16.84 | 16.94, 6.77 | 72.3 52.1 39.3 | 2976 |
| 140 | -4.04, 2.56 | 29.06, 46.87 | 22.76, 5.69 | 65.1 62.5 43.6 | 3696 |
| 144 | -1.32, 2.08 | 8.55, 33.39 | 30.40, 8.49 | 39.2 58.5 49.0 | 3461 |
| 148 | 0.00, 1.64 | 9.64, 52.53 | 40.82, 20.39 | 18.7 65.8 56.0 | 4422 |
| 152 | 1.63, 1.22 | -18.10, 36.01 | 31.86, 48.40 | 5.7 72.2 63.0 | 6028 |
| 156 | 2.75, 1.58 | -23.70, 22.35 | -11.31, 57.88 | 9.6 77.7 72.0 | 7640 |
| 160 | 2.91, 1.14 | -16.03, 9.02 | -16.95, 19.78 | 8.6 79.8 72.8 | 6108 |
| 164 | 3.80, 0.70 | -8.48, 6.26 | -4.80, 10.73 | 10.8 70.1 54.7 | 4218 |
| 168 | 4.57, 0.50 | -4.92, 9.31 | 4.75, 11.90 | 13.3 55.0 40.0 | 3452 |
| 172 | 5.22, 0.40 | -8.99, 6.63 | 6.30, 27.81 | 15.4 70.7 55.9 | 4752 |
| 176 | 5.77, 0.34 | -6.16, 2.85 | -17.47, 20.33 | 17.0 74.8 73.1 | 5398 |
| 180 | 6.25, 0.31 | -3.67, 1.70 | -13.02, 7.10 | 18.4 70.7 78.5 | 4341 |
| 184 | 6.66, 0.33 | -1.89, 1.19 | -8.19, 3.47 | 19.5 59.2 78.6 | 3408 |
| 188 | 6.94, 0.29 | -0.55, 0.90 | -5.12, 2.10 | 20.2 34.2 75.5 | 2566 |
| 192 | 7.26, 0.22 | 0.52, 0.72 | -3.04, 1.44 | 21.1 5.9 68.9 | 1817 |
| 196 | 7.56, 0.19 | 1.38, 0.59 | -1.53, 1.06 | 21.8 2.1 55.7 | 1297 |
| 200 | 7.83, 0.17 | 2.11, 0.50 | -0.37, 0.81 | 22.4 4.0 29.8 | 833 |
| 204 | 8.07, 0.15 | 2.73, 0.42 | 0.55, 0.65 | 23.0 6.3 5.1 | 465 |
| 208 | 8.29, 0.13 | 3.26, 0.37 | 1.29, 0.53 | 23.5 8.4 1.7 | 309 |
| 212 | 8.49, 0.12 | 3.73, 0.32 | 1.91, 0.45 | 23.9 10.2 3.1 | 235 |
| 216 | 8.68, 0.11 | 4.14, 0.28 | 2.44, 0.38 | 24.3 11.7 5.1 | 190 |
| 220 | 8.84, 0.10 | 4.50, 0.25 | 2.89, 0.33 | 24.7 13.0 6.9 | 159 |
| 224 | 9.00, 0.10 | 4.83, 0.23 | 3.28, 0.28 | 25.0 14.0 8.4 | 137 |
| 228 | 9.14, 0.09 | 5.12, 0.20 | 3.62, 0.25 | 25.3 15.0 9.7 | 120 |
| 232 | 9.28, 0.08 | 5.38, 0.18 | 3.92, 0.22 | 25.6 15.8 10.9 | 106 |
| 236 | 9.40, 0.08 | 5.63, 0.17 | 4.19, 0.20 | 25.8 16.6 11.8 | 95.0 |

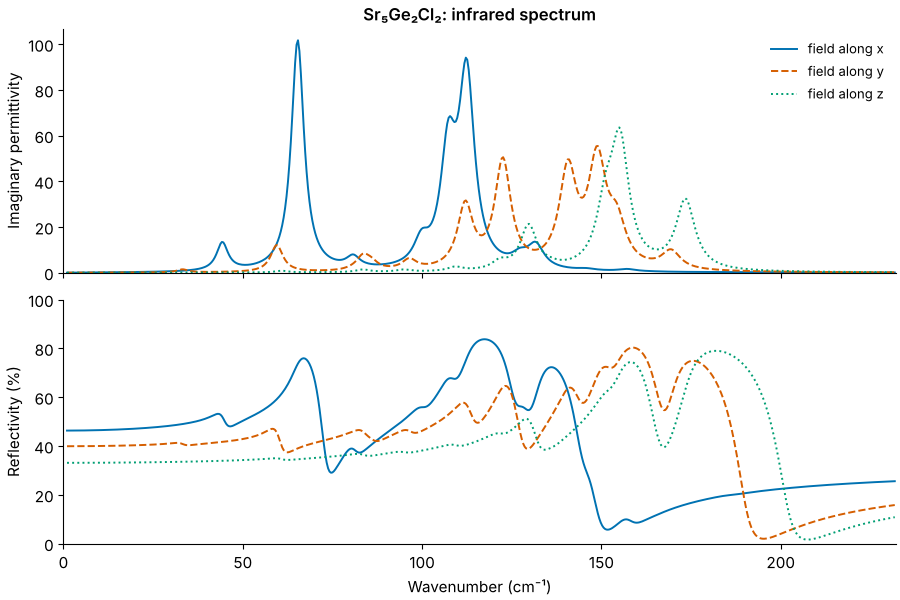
The imaginary permittivity (top) and the reflectivity at normal incidence (bottom) of polymorph S1 of Sr5Ge2Cl2, for light polarised along each Cartesian axis. Each line has an assumed width of 3 cm⁻¹ plus 2% of its frequency.

Without damping, the widest bands of negative permittivity are 113–126 cm⁻¹ along x; 170–190 cm⁻¹ along y; 174–202 cm⁻¹ along z. A band ends here at any weak mode's break, so the whole reflecting range can be wider.

## Error bars

The whole strength is 2254 ± 5 km/mol per formula unit. Worked out again, it changes by 4.3 with the Born charges raised by the program's estimate of their error.

The error bars are numerical, and rounded up. They leave out the functional's own error, which is usually the larger, and all effects of temperature.

## Limits

Widths are assumed. Overtones, combinations, free carriers and the shifts that a powder's grains cause are left out.
